# The melt: density, structure, diffusion and viscosity: NaCuAgAuO2, polymorph F1

The nominal charges in NaCuAgAuO2 are Na +1, Cu +1, Ag +1, Au +1 and O -2.

Classical molecular dynamics of the melt in a learned interatomic potential, with diffusion from mean squared displacements and viscosity from the Green–Kubo relation. A melt has no memory of a polymorph, so this holds for the composition. The box holds 360 atoms for 82 ps, so the melt cannot part into two liquids or lose a gas as a real one might, and diffusion in so small a box is somewhat too slow. The nuclei are classical, and the potential has no explicit electrons.

A box of 360 atoms was melted at 2000 K and drawn out into a cube. Copies were run at 1.05, 1.2 and 1.35 times 1390 K, from which a slab of polymorph F1 showed signs of melting beside its melt in the runs on the crystal. The melting point may lie well below that. Each settled for 12 ps and was measured for 20 ps at zero pressure, and then ran for 50 ps at its mean volume with a weak thermostat. The time step was 2 fs.

A run is left out if it swelled to over 2.5 times the volume of the crystal at rest, as when something boils off, or if its volume drifted steadily by over 6% from the first three tenths of the measured stretch to the last three. So is any run hotter than one that swelled.

| T (K) | Volume over the crystal's | Drift (%) | Kept |
| --- | --- | --- | --- |
| 1460 | 1.30 ± 0.01 | -2.0 | yes |
| 1670 | 1.36 ± 0.01 | -0.2 | yes |
| 1880 | 1.40 ± 0.02 | -0.2 | yes |

## Density and heat capacity

The enthalpy is measured from the crystal at rest, whose volume is 13.23 Å³ per atom. Errors are from five blocks, and are doubled, since a melt's blocks are correlated. The density is 1.66054 × 70.561/V, where 70.561 is the mean atomic mass.

| T set (K) | T found (K) | Enthalpy (meV/atom) | V (Å³/atom) | Density (g/cm³) |
| --- | --- | --- | --- | --- |
| 1460 | 1473 | 678.6 ± 4.5 | 17.25 ± 0.17 | 6.794 ± 0.069 |
| 1670 | 1696 | 775.7 ± 8.0 | 17.94 ± 0.08 | 6.531 ± 0.031 |
| 1880 | 1877 | 834.9 ± 10.9 | 18.52 ± 0.22 | 6.327 ± 0.074 |

A melt that is still settling, or boiling, shows a drift. These are successive tenths of each measured stretch, as the enthalpy and V.

| Tenth | 1460 K | 1670 K | 1880 K |
| --- | --- | --- | --- |
| 1 | 690.6, 17.36 | 767.5, 18.04 | 833.3, 18.87 |
| 2 | 670.5, 17.23 | 777.0, 18.11 | 827.8, 18.45 |
| 3 | 690.8, 17.68 | 785.2, 17.82 | 828.6, 18.63 |
| 4 | 678.6, 17.37 | 797.7, 18.17 | 820.8, 18.32 |
| 5 | 676.1, 17.12 | 777.0, 17.92 | 827.9, 18.17 |
| 6 | 685.0, 17.37 | 765.9, 17.78 | 828.0, 18.32 |
| 7 | 678.3, 17.08 | 774.9, 17.75 | 848.0, 18.59 |
| 8 | 664.6, 16.90 | 773.6, 18.13 | 862.9, 19.12 |
| 9 | 675.9, 17.16 | 765.9, 17.72 | 838.2, 18.43 |
| 10 | 675.9, 17.18 | 772.3, 17.99 | 833.7, 18.29 |

A straight line's slope is Σ (T − T̄) y / Σ (T − T̄)², with the temperatures found, and its error is from the points' errors or their scatter, whichever is larger. With y = ln V the expansion is 14.43/81902 = 176 ± 38 × 10⁻⁶/K, and with y the enthalpy the heat capacity is 31836/81902 = 0.3887 meV/K per atom, or 4.51 ± 0.36 k.

## Structure

g(r) is the density of one element's atoms at a distance r from another's, over their mean density. It was gathered in steps of 0.05 Å, and is printed in steps of 0.1 Å from the first that isn't empty.

At 1460 K:

| r (Å) | O–O | O–Na | O–Cu | O–Ag | O–Au | Na–Na | Na–Cu | Na–Ag | Na–Au | Cu–Cu | Cu–Ag | Cu–Au | Ag–Ag | Ag–Au | Au–Au |
| --- | --- | --- | --- | --- | --- | --- | --- | --- | --- | --- | --- | --- | --- | --- | --- |
| 1.15 | 0.03 | 0 | 0 | 0 | 0 | 0 | 0 | 0 | 0 | 0 | 0 | 0 | 0 | 0 | 0 |
| 1.25 | 0.49 | 0 | 0 | 0 | 0 | 0 | 0 | 0 | 0 | 0 | 0 | 0 | 0 | 0 | 0 |
| 1.35 | 1.16 | 0 | 0 | 0 | 0 | 0 | 0 | 0 | 0 | 0 | 0 | 0 | 0 | 0 | 0 |
| 1.45 | 0.69 | 0 | 0 | 0 | 0 | 0 | 0 | 0 | 0 | 0 | 0 | 0 | 0 | 0 | 0 |
| 1.55 | 0.36 | 0 | 0.03 | 0 | 0 | 0 | 0 | 0 | 0 | 0 | 0 | 0 | 0 | 0 | 0 |
| 1.65 | 0.13 | 0 | 1.19 | 0 | 0 | 0 | 0 | 0 | 0 | 0 | 0 | 0 | 0 | 0 | 0 |
| 1.75 | 0.03 | 0 | 6.72 | 0 | 0.03 | 0 | 0 | 0 | 0 | 0 | 0 | 0 | 0 | 0 | 0 |
| 1.85 | 0.01 | 0.11 | 9.67 | 0.06 | 0.40 | 0 | 0 | 0 | 0 | 0 | 0 | 0 | 0 | 0 | 0 |
| 1.95 | 0 | 0.70 | 6.71 | 0.48 | 1.52 | 0 | 0 | 0 | 0 | 0 | 0 | 0 | 0 | 0 | 0 |
| 2.05 | 0.01 | 2.03 | 3.20 | 1.38 | 1.91 | 0 | 0 | 0 | 0 | 0 | 0 | 0 | 0 | 0 | 0 |
| 2.15 | 0.02 | 3.21 | 1.50 | 1.94 | 1.24 | 0.01 | 0.01 | 0 | 0 | 0.07 | 0 | 0.01 | 0 | 0 | 0 |
| 2.25 | 0.06 | 3.99 | 0.75 | 1.95 | 0.69 | 0.08 | 0.04 | 0 | 0 | 0.32 | 0.06 | 0.06 | 0 | 0 | 0.01 |
| 2.35 | 0.16 | 3.71 | 0.49 | 1.63 | 0.45 | 0.11 | 0.15 | 0.03 | 0.01 | 0.75 | 0.29 | 0.20 | 0.07 | 0.07 | 0.16 |
| 2.45 | 0.31 | 3.27 | 0.35 | 1.28 | 0.30 | 0.26 | 0.38 | 0.06 | 0.03 | 1.37 | 0.72 | 0.53 | 0.51 | 0.62 | 0.98 |
| 2.55 | 0.56 | 2.60 | 0.31 | 0.97 | 0.25 | 0.50 | 0.71 | 0.19 | 0.10 | 1.79 | 1.24 | 0.84 | 1.63 | 2.20 | 3.47 |
| 2.65 | 0.76 | 2.03 | 0.33 | 0.81 | 0.20 | 0.65 | 1.21 | 0.29 | 0.20 | 2.13 | 1.51 | 1.03 | 2.69 | 3.94 | 5.93 |
| 2.75 | 0.95 | 1.65 | 0.33 | 0.66 | 0.22 | 1.01 | 1.68 | 0.41 | 0.35 | 2.34 | 1.60 | 1.03 | 3.19 | 4.61 | 6.94 |
| 2.85 | 1.04 | 1.46 | 0.35 | 0.61 | 0.23 | 1.33 | 2.04 | 0.64 | 0.57 | 2.26 | 1.63 | 0.95 | 3.42 | 4.44 | 6.04 |
| 2.95 | 1.14 | 1.15 | 0.38 | 0.56 | 0.26 | 1.65 | 2.31 | 0.75 | 0.60 | 2.14 | 1.46 | 0.94 | 3.18 | 3.79 | 5.01 |
| 3.05 | 1.15 | 1.03 | 0.40 | 0.54 | 0.29 | 1.74 | 2.50 | 0.79 | 0.72 | 1.78 | 1.35 | 0.84 | 2.73 | 3.11 | 3.46 |
| 3.15 | 1.20 | 0.95 | 0.47 | 0.56 | 0.28 | 1.87 | 2.39 | 0.87 | 0.66 | 1.59 | 1.22 | 0.78 | 2.33 | 2.48 | 2.73 |
| 3.25 | 1.21 | 0.89 | 0.50 | 0.59 | 0.36 | 1.99 | 2.32 | 0.89 | 0.72 | 1.41 | 1.19 | 0.61 | 1.94 | 2.05 | 2.10 |
| 3.35 | 1.33 | 0.88 | 0.53 | 0.59 | 0.42 | 1.90 | 2.13 | 0.86 | 0.65 | 1.30 | 1.05 | 0.60 | 1.56 | 1.59 | 1.72 |
| 3.45 | 1.56 | 0.87 | 0.63 | 0.62 | 0.45 | 1.96 | 1.97 | 0.83 | 0.60 | 1.09 | 0.98 | 0.53 | 1.43 | 1.44 | 1.38 |
| 3.55 | 1.84 | 0.86 | 0.70 | 0.63 | 0.49 | 1.97 | 1.87 | 0.76 | 0.58 | 1.01 | 0.83 | 0.50 | 1.24 | 1.21 | 1.26 |
| 3.65 | 1.81 | 0.86 | 0.76 | 0.68 | 0.54 | 1.73 | 1.73 | 0.75 | 0.49 | 0.87 | 0.78 | 0.47 | 1.11 | 1.18 | 1.17 |
| 3.75 | 1.74 | 0.90 | 0.86 | 0.71 | 0.56 | 1.65 | 1.60 | 0.71 | 0.52 | 0.81 | 0.78 | 0.43 | 1.07 | 1.07 | 1.13 |
| 3.85 | 1.58 | 0.91 | 0.96 | 0.73 | 0.63 | 1.55 | 1.56 | 0.67 | 0.51 | 0.66 | 0.72 | 0.48 | 0.92 | 1.03 | 1.17 |
| 3.95 | 1.51 | 0.97 | 1.06 | 0.75 | 0.65 | 1.49 | 1.41 | 0.67 | 0.45 | 0.54 | 0.70 | 0.44 | 1.00 | 1.02 | 1.09 |
| 4.05 | 1.42 | 1.04 | 1.18 | 0.79 | 0.71 | 1.38 | 1.35 | 0.65 | 0.43 | 0.59 | 0.69 | 0.43 | 0.97 | 0.97 | 1.08 |
| 4.15 | 1.38 | 1.05 | 1.26 | 0.78 | 0.70 | 1.33 | 1.17 | 0.61 | 0.43 | 0.70 | 0.68 | 0.48 | 0.95 | 1.00 | 1.13 |
| 4.25 | 1.22 | 1.13 | 1.37 | 0.78 | 0.77 | 1.28 | 1.13 | 0.62 | 0.45 | 0.66 | 0.61 | 0.47 | 0.98 | 1.06 | 1.28 |
| 4.35 | 1.19 | 1.20 | 1.42 | 0.82 | 0.78 | 1.21 | 0.98 | 0.63 | 0.42 | 0.69 | 0.65 | 0.57 | 0.97 | 1.08 | 1.41 |
| 4.45 | 1.11 | 1.23 | 1.44 | 0.87 | 0.81 | 1.13 | 0.93 | 0.60 | 0.39 | 0.73 | 0.63 | 0.63 | 1.01 | 1.12 | 1.40 |
| 4.55 | 1.09 | 1.27 | 1.52 | 0.86 | 0.88 | 1.26 | 0.89 | 0.61 | 0.39 | 0.74 | 0.66 | 0.63 | 1.06 | 1.25 | 1.57 |
| 4.65 | 1.00 | 1.31 | 1.43 | 0.87 | 0.89 | 1.17 | 0.84 | 0.60 | 0.40 | 0.84 | 0.63 | 0.68 | 1.15 | 1.36 | 1.77 |
| 4.75 | 1.02 | 1.31 | 1.42 | 0.91 | 0.91 | 1.11 | 0.85 | 0.63 | 0.43 | 0.89 | 0.78 | 0.70 | 1.21 | 1.48 | 1.78 |
| 4.85 | 0.97 | 1.30 | 1.35 | 0.88 | 0.88 | 1.16 | 0.86 | 0.62 | 0.42 | 1.01 | 0.78 | 0.80 | 1.26 | 1.52 | 1.78 |
| 4.95 | 0.96 | 1.29 | 1.30 | 0.87 | 0.88 | 1.14 | 0.84 | 0.65 | 0.46 | 1.00 | 0.81 | 0.83 | 1.31 | 1.57 | 1.97 |
| 5.05 | 0.93 | 1.26 | 1.28 | 0.86 | 0.83 | 1.08 | 0.89 | 0.67 | 0.53 | 1.12 | 0.86 | 0.91 | 1.39 | 1.66 | 1.99 |
| 5.15 | 0.93 | 1.27 | 1.26 | 0.84 | 0.80 | 1.10 | 0.98 | 0.70 | 0.54 | 1.16 | 0.85 | 0.90 | 1.46 | 1.71 | 1.95 |
| 5.25 | 0.94 | 1.23 | 1.19 | 0.86 | 0.79 | 1.08 | 0.96 | 0.72 | 0.59 | 1.20 | 0.90 | 0.98 | 1.47 | 1.69 | 1.99 |
| 5.35 | 0.94 | 1.23 | 1.14 | 0.82 | 0.77 | 1.17 | 1.01 | 0.72 | 0.65 | 1.30 | 0.90 | 0.97 | 1.45 | 1.68 | 1.94 |
| 5.45 | 0.97 | 1.21 | 1.14 | 0.84 | 0.74 | 1.16 | 1.06 | 0.80 | 0.68 | 1.26 | 0.92 | 0.97 | 1.48 | 1.71 | 1.90 |
| 5.55 | 0.99 | 1.16 | 1.05 | 0.81 | 0.74 | 1.13 | 1.13 | 0.81 | 0.67 | 1.38 | 0.93 | 0.98 | 1.47 | 1.61 | 1.74 |
| 5.65 | 1.03 | 1.17 | 1.02 | 0.84 | 0.75 | 1.22 | 1.12 | 0.83 | 0.73 | 1.37 | 0.94 | 0.94 | 1.40 | 1.55 | 1.65 |
| 5.75 | 1.04 | 1.17 | 0.96 | 0.83 | 0.74 | 1.25 | 1.17 | 0.86 | 0.74 | 1.23 | 0.93 | 0.95 | 1.32 | 1.44 | 1.50 |
| 5.85 | 1.05 | 1.15 | 0.98 | 0.83 | 0.73 | 1.23 | 1.21 | 0.86 | 0.76 | 1.31 | 0.91 | 0.91 | 1.24 | 1.34 | 1.38 |
| 5.95 | 1.06 | 1.10 | 0.96 | 0.84 | 0.75 | 1.30 | 1.21 | 0.86 | 0.78 | 1.26 | 0.91 | 0.90 | 1.20 | 1.31 | 1.30 |

At 1670 K:

| r (Å) | O–O | O–Na | O–Cu | O–Ag | O–Au | Na–Na | Na–Cu | Na–Ag | Na–Au | Cu–Cu | Cu–Ag | Cu–Au | Ag–Ag | Ag–Au | Au–Au |
| --- | --- | --- | --- | --- | --- | --- | --- | --- | --- | --- | --- | --- | --- | --- | --- |
| 1.15 | 0.11 | 0 | 0 | 0 | 0 | 0 | 0 | 0 | 0 | 0 | 0 | 0 | 0 | 0 | 0 |
| 1.25 | 0.55 | 0 | 0 | 0 | 0 | 0 | 0 | 0 | 0 | 0 | 0 | 0 | 0 | 0 | 0 |
| 1.35 | 1.24 | 0 | 0 | 0 | 0 | 0 | 0 | 0 | 0 | 0 | 0 | 0 | 0 | 0 | 0 |
| 1.45 | 0.78 | 0 | 0 | 0 | 0 | 0 | 0 | 0 | 0 | 0 | 0 | 0 | 0 | 0 | 0 |
| 1.55 | 0.33 | 0 | 0.07 | 0 | 0 | 0 | 0 | 0 | 0 | 0 | 0 | 0 | 0 | 0 | 0 |
| 1.65 | 0.14 | 0 | 1.63 | 0 | 0 | 0 | 0 | 0 | 0 | 0 | 0 | 0 | 0 | 0 | 0 |
| 1.75 | 0.03 | 0.01 | 6.64 | 0.01 | 0.04 | 0 | 0 | 0 | 0 | 0 | 0 | 0 | 0 | 0 | 0 |
| 1.85 | 0.01 | 0.12 | 8.83 | 0.10 | 0.54 | 0 | 0 | 0 | 0 | 0 | 0 | 0 | 0 | 0 | 0 |
| 1.95 | 0 | 0.77 | 6.13 | 0.63 | 1.81 | 0.01 | 0 | 0 | 0 | 0 | 0 | 0 | 0 | 0 | 0 |
| 2.05 | 0.01 | 2.14 | 2.99 | 1.55 | 2.20 | 0.01 | 0 | 0 | 0 | 0.02 | 0 | 0 | 0 | 0 | 0 |
| 2.15 | 0.02 | 3.29 | 1.50 | 1.93 | 1.48 | 0 | 0.02 | 0 | 0 | 0.18 | 0 | 0.01 | 0 | 0 | 0 |
| 2.25 | 0.06 | 3.56 | 0.78 | 1.93 | 0.89 | 0.05 | 0.08 | 0.02 | 0 | 0.46 | 0.11 | 0.09 | 0 | 0.01 | 0 |
| 2.35 | 0.12 | 3.49 | 0.51 | 1.61 | 0.53 | 0.11 | 0.20 | 0.04 | 0.03 | 0.98 | 0.41 | 0.36 | 0.14 | 0.14 | 0.19 |
| 2.45 | 0.23 | 2.93 | 0.35 | 1.32 | 0.37 | 0.29 | 0.45 | 0.10 | 0.08 | 1.53 | 0.83 | 0.84 | 0.68 | 0.87 | 1.24 |
| 2.55 | 0.35 | 2.45 | 0.35 | 1.10 | 0.32 | 0.43 | 0.73 | 0.22 | 0.15 | 1.87 | 1.27 | 1.08 | 1.46 | 2.31 | 3.52 |
| 2.65 | 0.53 | 2.07 | 0.31 | 0.88 | 0.30 | 0.65 | 1.09 | 0.34 | 0.35 | 2.25 | 1.58 | 1.28 | 2.49 | 3.78 | 5.28 |
| 2.75 | 0.65 | 1.63 | 0.34 | 0.78 | 0.31 | 1.03 | 1.53 | 0.53 | 0.49 | 2.16 | 1.61 | 1.29 | 2.91 | 4.35 | 5.60 |
| 2.85 | 0.77 | 1.38 | 0.36 | 0.68 | 0.33 | 1.19 | 1.84 | 0.68 | 0.59 | 2.06 | 1.57 | 1.22 | 3.18 | 4.25 | 4.81 |
| 2.95 | 0.96 | 1.19 | 0.37 | 0.62 | 0.37 | 1.43 | 2.03 | 0.77 | 0.71 | 2.12 | 1.53 | 1.07 | 2.95 | 3.68 | 3.79 |
| 3.05 | 1.04 | 1.04 | 0.38 | 0.63 | 0.36 | 1.57 | 2.09 | 0.84 | 0.77 | 1.75 | 1.43 | 0.99 | 2.52 | 2.92 | 3.00 |
| 3.15 | 1.11 | 0.97 | 0.44 | 0.57 | 0.44 | 1.62 | 2.01 | 0.90 | 0.91 | 1.53 | 1.22 | 0.95 | 2.16 | 2.43 | 2.07 |
| 3.25 | 1.18 | 0.92 | 0.50 | 0.61 | 0.46 | 1.80 | 2.07 | 0.91 | 0.81 | 1.39 | 1.15 | 0.82 | 1.84 | 1.98 | 1.79 |
| 3.35 | 1.32 | 0.87 | 0.53 | 0.60 | 0.49 | 1.70 | 1.95 | 0.92 | 0.74 | 1.17 | 1.09 | 0.74 | 1.69 | 1.70 | 1.58 |
| 3.45 | 1.60 | 0.88 | 0.59 | 0.63 | 0.55 | 1.73 | 1.89 | 0.89 | 0.71 | 1.13 | 1.04 | 0.72 | 1.44 | 1.48 | 1.30 |
| 3.55 | 1.74 | 0.82 | 0.65 | 0.67 | 0.64 | 1.82 | 1.69 | 0.80 | 0.71 | 1.06 | 0.87 | 0.65 | 1.29 | 1.28 | 1.27 |
| 3.65 | 1.73 | 0.83 | 0.72 | 0.70 | 0.64 | 1.59 | 1.63 | 0.82 | 0.64 | 0.85 | 0.82 | 0.63 | 1.21 | 1.17 | 1.10 |
| 3.75 | 1.62 | 0.85 | 0.82 | 0.72 | 0.68 | 1.64 | 1.55 | 0.70 | 0.63 | 0.79 | 0.79 | 0.61 | 1.08 | 1.12 | 1.06 |
| 3.85 | 1.52 | 0.87 | 0.90 | 0.75 | 0.73 | 1.53 | 1.50 | 0.76 | 0.61 | 0.73 | 0.80 | 0.58 | 1.02 | 1.04 | 1.03 |
| 3.95 | 1.47 | 0.93 | 1.00 | 0.76 | 0.75 | 1.60 | 1.35 | 0.67 | 0.55 | 0.63 | 0.74 | 0.59 | 1.06 | 0.98 | 1.01 |
| 4.05 | 1.41 | 0.93 | 1.09 | 0.79 | 0.79 | 1.35 | 1.18 | 0.71 | 0.56 | 0.59 | 0.71 | 0.57 | 0.98 | 1.03 | 0.99 |
| 4.15 | 1.33 | 1.01 | 1.18 | 0.82 | 0.81 | 1.41 | 1.15 | 0.67 | 0.57 | 0.62 | 0.66 | 0.56 | 0.90 | 1.06 | 1.03 |
| 4.25 | 1.29 | 1.04 | 1.28 | 0.84 | 0.85 | 1.37 | 1.02 | 0.67 | 0.51 | 0.64 | 0.68 | 0.63 | 0.95 | 1.04 | 1.13 |
| 4.35 | 1.18 | 1.11 | 1.28 | 0.82 | 0.89 | 1.19 | 0.94 | 0.62 | 0.49 | 0.69 | 0.69 | 0.65 | 0.96 | 1.11 | 1.14 |
| 4.45 | 1.09 | 1.11 | 1.36 | 0.90 | 0.96 | 1.24 | 0.89 | 0.64 | 0.48 | 0.70 | 0.74 | 0.66 | 1.10 | 1.11 | 1.26 |
| 4.55 | 1.08 | 1.15 | 1.40 | 0.88 | 0.93 | 1.22 | 0.83 | 0.64 | 0.45 | 0.78 | 0.68 | 0.77 | 1.08 | 1.21 | 1.43 |
| 4.65 | 1.02 | 1.22 | 1.38 | 0.92 | 0.97 | 1.24 | 0.83 | 0.65 | 0.49 | 0.80 | 0.77 | 0.80 | 1.15 | 1.24 | 1.51 |
| 4.75 | 0.99 | 1.18 | 1.32 | 0.93 | 0.98 | 1.12 | 0.80 | 0.62 | 0.49 | 0.88 | 0.78 | 0.85 | 1.23 | 1.35 | 1.57 |
| 4.85 | 0.94 | 1.24 | 1.28 | 0.89 | 0.99 | 1.15 | 0.86 | 0.66 | 0.51 | 0.96 | 0.79 | 0.87 | 1.30 | 1.36 | 1.73 |
| 4.95 | 0.94 | 1.23 | 1.27 | 0.93 | 0.94 | 1.08 | 0.86 | 0.69 | 0.56 | 1.02 | 0.85 | 0.97 | 1.36 | 1.49 | 1.75 |
| 5.05 | 0.95 | 1.23 | 1.24 | 0.89 | 0.90 | 1.06 | 0.88 | 0.72 | 0.55 | 1.07 | 0.94 | 1.00 | 1.40 | 1.52 | 1.76 |
| 5.15 | 0.95 | 1.23 | 1.17 | 0.89 | 0.87 | 1.13 | 0.93 | 0.70 | 0.60 | 1.08 | 0.91 | 1.02 | 1.41 | 1.59 | 1.84 |
| 5.25 | 0.94 | 1.22 | 1.16 | 0.88 | 0.85 | 1.14 | 0.93 | 0.75 | 0.65 | 1.16 | 0.93 | 1.04 | 1.48 | 1.61 | 1.87 |
| 5.35 | 0.92 | 1.21 | 1.14 | 0.87 | 0.81 | 1.15 | 1.01 | 0.75 | 0.69 | 1.17 | 0.94 | 1.04 | 1.47 | 1.58 | 1.82 |
| 5.45 | 0.94 | 1.20 | 1.07 | 0.85 | 0.83 | 1.07 | 1.04 | 0.77 | 0.73 | 1.18 | 0.98 | 1.04 | 1.48 | 1.52 | 1.73 |
| 5.55 | 0.95 | 1.17 | 1.01 | 0.86 | 0.82 | 1.09 | 1.09 | 0.80 | 0.73 | 1.16 | 0.97 | 1.02 | 1.45 | 1.48 | 1.65 |
| 5.65 | 0.97 | 1.16 | 1.00 | 0.85 | 0.79 | 1.12 | 1.09 | 0.84 | 0.81 | 1.27 | 0.97 | 1.00 | 1.40 | 1.43 | 1.47 |
| 5.75 | 1.01 | 1.15 | 0.98 | 0.86 | 0.79 | 1.20 | 1.14 | 0.85 | 0.79 | 1.17 | 0.94 | 1.00 | 1.38 | 1.40 | 1.40 |
| 5.85 | 1.01 | 1.13 | 0.96 | 0.85 | 0.80 | 1.19 | 1.14 | 0.84 | 0.80 | 1.18 | 0.99 | 0.99 | 1.26 | 1.31 | 1.34 |
| 5.95 | 1.01 | 1.10 | 0.95 | 0.85 | 0.79 | 1.18 | 1.13 | 0.87 | 0.83 | 1.15 | 0.99 | 0.98 | 1.24 | 1.29 | 1.28 |

At 1880 K:

| r (Å) | O–O | O–Na | O–Cu | O–Ag | O–Au | Na–Na | Na–Cu | Na–Ag | Na–Au | Cu–Cu | Cu–Ag | Cu–Au | Ag–Ag | Ag–Au | Au–Au |
| --- | --- | --- | --- | --- | --- | --- | --- | --- | --- | --- | --- | --- | --- | --- | --- |
| 1.15 | 0.08 | 0 | 0 | 0 | 0 | 0 | 0 | 0 | 0 | 0 | 0 | 0 | 0 | 0 | 0 |
| 1.25 | 0.67 | 0 | 0 | 0 | 0 | 0 | 0 | 0 | 0 | 0 | 0 | 0 | 0 | 0 | 0 |
| 1.35 | 1.03 | 0 | 0 | 0 | 0 | 0 | 0 | 0 | 0 | 0 | 0 | 0 | 0 | 0 | 0 |
| 1.45 | 0.67 | 0 | 0 | 0 | 0 | 0 | 0 | 0 | 0 | 0 | 0 | 0 | 0 | 0 | 0 |
| 1.55 | 0.32 | 0 | 0.11 | 0 | 0 | 0 | 0 | 0 | 0 | 0 | 0 | 0 | 0 | 0 | 0 |
| 1.65 | 0.15 | 0 | 1.89 | 0 | 0 | 0 | 0 | 0 | 0 | 0 | 0 | 0 | 0 | 0 | 0 |
| 1.75 | 0.05 | 0.02 | 6.76 | 0 | 0.06 | 0 | 0 | 0 | 0 | 0 | 0 | 0 | 0 | 0 | 0 |
| 1.85 | 0.02 | 0.23 | 8.30 | 0.16 | 0.73 | 0 | 0 | 0 | 0 | 0.01 | 0 | 0 | 0 | 0 | 0 |
| 1.95 | 0.01 | 0.92 | 5.80 | 0.74 | 1.97 | 0 | 0 | 0 | 0 | 0.01 | 0 | 0 | 0 | 0 | 0 |
| 2.05 | 0.02 | 2.03 | 3.11 | 1.67 | 2.32 | 0.01 | 0 | 0 | 0 | 0.05 | 0 | 0 | 0 | 0 | 0 |
| 2.15 | 0.02 | 3.11 | 1.55 | 2.15 | 1.67 | 0.03 | 0.02 | 0 | 0 | 0.24 | 0.01 | 0.02 | 0 | 0 | 0 |
| 2.25 | 0.06 | 3.47 | 0.83 | 2.04 | 0.94 | 0.08 | 0.06 | 0.03 | 0.01 | 0.61 | 0.12 | 0.14 | 0.01 | 0.02 | 0.02 |
| 2.35 | 0.09 | 3.30 | 0.54 | 1.76 | 0.62 | 0.14 | 0.21 | 0.05 | 0.04 | 1.12 | 0.50 | 0.37 | 0.14 | 0.21 | 0.25 |
| 2.45 | 0.18 | 2.70 | 0.42 | 1.35 | 0.42 | 0.26 | 0.47 | 0.14 | 0.10 | 1.67 | 1.00 | 0.87 | 0.77 | 0.96 | 1.32 |
| 2.55 | 0.31 | 2.33 | 0.35 | 1.10 | 0.38 | 0.41 | 0.84 | 0.31 | 0.28 | 1.95 | 1.37 | 1.20 | 1.43 | 2.25 | 3.58 |
| 2.65 | 0.48 | 1.85 | 0.37 | 0.93 | 0.31 | 0.64 | 1.15 | 0.49 | 0.41 | 2.09 | 1.59 | 1.34 | 2.15 | 3.43 | 4.91 |
| 2.75 | 0.61 | 1.59 | 0.36 | 0.80 | 0.32 | 0.86 | 1.48 | 0.55 | 0.58 | 2.12 | 1.68 | 1.19 | 2.78 | 3.87 | 5.14 |
| 2.85 | 0.74 | 1.38 | 0.37 | 0.73 | 0.36 | 1.13 | 1.66 | 0.74 | 0.71 | 2.05 | 1.63 | 1.21 | 2.69 | 3.83 | 4.36 |
| 2.95 | 0.87 | 1.14 | 0.39 | 0.67 | 0.35 | 1.25 | 1.84 | 0.89 | 0.91 | 1.92 | 1.53 | 1.09 | 2.52 | 3.33 | 3.57 |
| 3.05 | 1.00 | 1.03 | 0.40 | 0.65 | 0.37 | 1.40 | 1.97 | 0.99 | 0.91 | 1.65 | 1.45 | 0.99 | 2.21 | 2.76 | 2.99 |
| 3.15 | 1.05 | 0.95 | 0.46 | 0.64 | 0.46 | 1.50 | 2.07 | 0.97 | 0.89 | 1.45 | 1.24 | 0.88 | 1.95 | 2.23 | 2.39 |
| 3.25 | 1.16 | 0.91 | 0.49 | 0.64 | 0.49 | 1.50 | 1.89 | 1.05 | 0.90 | 1.30 | 1.15 | 0.82 | 1.80 | 1.93 | 1.92 |
| 3.35 | 1.35 | 0.88 | 0.56 | 0.66 | 0.51 | 1.75 | 1.88 | 1.03 | 0.88 | 1.25 | 1.03 | 0.78 | 1.51 | 1.59 | 1.56 |
| 3.45 | 1.55 | 0.86 | 0.62 | 0.68 | 0.55 | 1.56 | 1.74 | 0.99 | 0.84 | 1.21 | 1.02 | 0.71 | 1.36 | 1.40 | 1.47 |
| 3.55 | 1.68 | 0.86 | 0.70 | 0.70 | 0.60 | 1.60 | 1.73 | 0.98 | 0.84 | 1.02 | 0.96 | 0.69 | 1.18 | 1.27 | 1.17 |
| 3.65 | 1.67 | 0.85 | 0.75 | 0.74 | 0.66 | 1.59 | 1.57 | 0.89 | 0.74 | 0.87 | 0.92 | 0.62 | 1.15 | 1.18 | 1.10 |
| 3.75 | 1.57 | 0.85 | 0.85 | 0.77 | 0.68 | 1.53 | 1.51 | 0.84 | 0.73 | 0.75 | 0.82 | 0.55 | 1.03 | 1.14 | 1.06 |
| 3.85 | 1.45 | 0.87 | 0.90 | 0.80 | 0.75 | 1.55 | 1.39 | 0.82 | 0.68 | 0.74 | 0.79 | 0.57 | 1.06 | 1.02 | 1.07 |
| 3.95 | 1.46 | 0.90 | 1.01 | 0.80 | 0.78 | 1.42 | 1.36 | 0.84 | 0.67 | 0.71 | 0.77 | 0.56 | 1.05 | 1.00 | 1.04 |
| 4.05 | 1.42 | 0.94 | 1.07 | 0.84 | 0.80 | 1.31 | 1.19 | 0.80 | 0.60 | 0.62 | 0.75 | 0.56 | 0.88 | 1.00 | 1.08 |
| 4.15 | 1.34 | 0.98 | 1.13 | 0.85 | 0.83 | 1.29 | 1.13 | 0.80 | 0.61 | 0.63 | 0.79 | 0.58 | 0.91 | 1.02 | 1.11 |
| 4.25 | 1.24 | 0.99 | 1.22 | 0.90 | 0.84 | 1.21 | 1.09 | 0.71 | 0.57 | 0.65 | 0.71 | 0.58 | 0.95 | 1.06 | 1.17 |
| 4.35 | 1.18 | 1.02 | 1.28 | 0.90 | 0.92 | 1.19 | 0.97 | 0.69 | 0.61 | 0.71 | 0.72 | 0.64 | 0.93 | 1.03 | 1.25 |
| 4.45 | 1.11 | 1.08 | 1.32 | 0.91 | 0.96 | 1.17 | 0.88 | 0.71 | 0.54 | 0.77 | 0.75 | 0.65 | 0.95 | 1.09 | 1.23 |
| 4.55 | 1.06 | 1.13 | 1.34 | 0.93 | 0.96 | 1.11 | 0.90 | 0.71 | 0.53 | 0.75 | 0.75 | 0.69 | 1.01 | 1.12 | 1.36 |
| 4.65 | 1.02 | 1.15 | 1.33 | 0.93 | 1.01 | 1.13 | 0.83 | 0.71 | 0.57 | 0.86 | 0.80 | 0.75 | 1.05 | 1.19 | 1.49 |
| 4.75 | 1.00 | 1.18 | 1.26 | 0.94 | 0.96 | 1.15 | 0.86 | 0.74 | 0.58 | 0.92 | 0.80 | 0.80 | 1.16 | 1.27 | 1.61 |
| 4.85 | 1.01 | 1.14 | 1.32 | 0.94 | 0.98 | 1.05 | 0.83 | 0.74 | 0.57 | 0.92 | 0.85 | 0.84 | 1.17 | 1.36 | 1.63 |
| 4.95 | 0.97 | 1.16 | 1.26 | 0.93 | 0.94 | 1.02 | 0.92 | 0.76 | 0.62 | 1.02 | 0.86 | 0.93 | 1.25 | 1.40 | 1.68 |
| 5.05 | 0.93 | 1.22 | 1.24 | 0.92 | 0.93 | 1.02 | 0.90 | 0.76 | 0.63 | 1.06 | 0.91 | 0.92 | 1.20 | 1.44 | 1.72 |
| 5.15 | 0.92 | 1.19 | 1.21 | 0.94 | 0.91 | 0.99 | 0.94 | 0.76 | 0.67 | 1.13 | 0.92 | 0.98 | 1.24 | 1.48 | 1.76 |
| 5.25 | 0.90 | 1.16 | 1.18 | 0.93 | 0.85 | 1.04 | 1.00 | 0.83 | 0.69 | 1.06 | 0.94 | 0.96 | 1.26 | 1.49 | 1.78 |
| 5.35 | 0.94 | 1.17 | 1.12 | 0.90 | 0.86 | 1.07 | 1.01 | 0.84 | 0.72 | 1.12 | 0.96 | 1.01 | 1.35 | 1.46 | 1.75 |
| 5.45 | 0.94 | 1.17 | 1.12 | 0.89 | 0.85 | 1.06 | 1.01 | 0.86 | 0.76 | 1.20 | 0.99 | 0.95 | 1.26 | 1.49 | 1.66 |
| 5.55 | 0.95 | 1.16 | 1.06 | 0.88 | 0.83 | 1.10 | 1.06 | 0.88 | 0.77 | 1.16 | 0.97 | 1.02 | 1.27 | 1.42 | 1.60 |
| 5.65 | 0.97 | 1.13 | 1.01 | 0.87 | 0.83 | 1.09 | 1.07 | 0.86 | 0.81 | 1.22 | 1.00 | 0.98 | 1.22 | 1.37 | 1.54 |
| 5.75 | 0.98 | 1.13 | 0.98 | 0.89 | 0.83 | 1.12 | 1.13 | 0.89 | 0.80 | 1.17 | 0.96 | 0.98 | 1.22 | 1.33 | 1.38 |
| 5.85 | 0.99 | 1.10 | 0.97 | 0.88 | 0.83 | 1.13 | 1.14 | 0.89 | 0.83 | 1.16 | 0.98 | 0.95 | 1.20 | 1.27 | 1.40 |
| 5.95 | 1.01 | 1.09 | 0.98 | 0.88 | 0.82 | 1.17 | 1.14 | 0.94 | 0.82 | 1.17 | 0.97 | 0.92 | 1.15 | 1.25 | 1.28 |

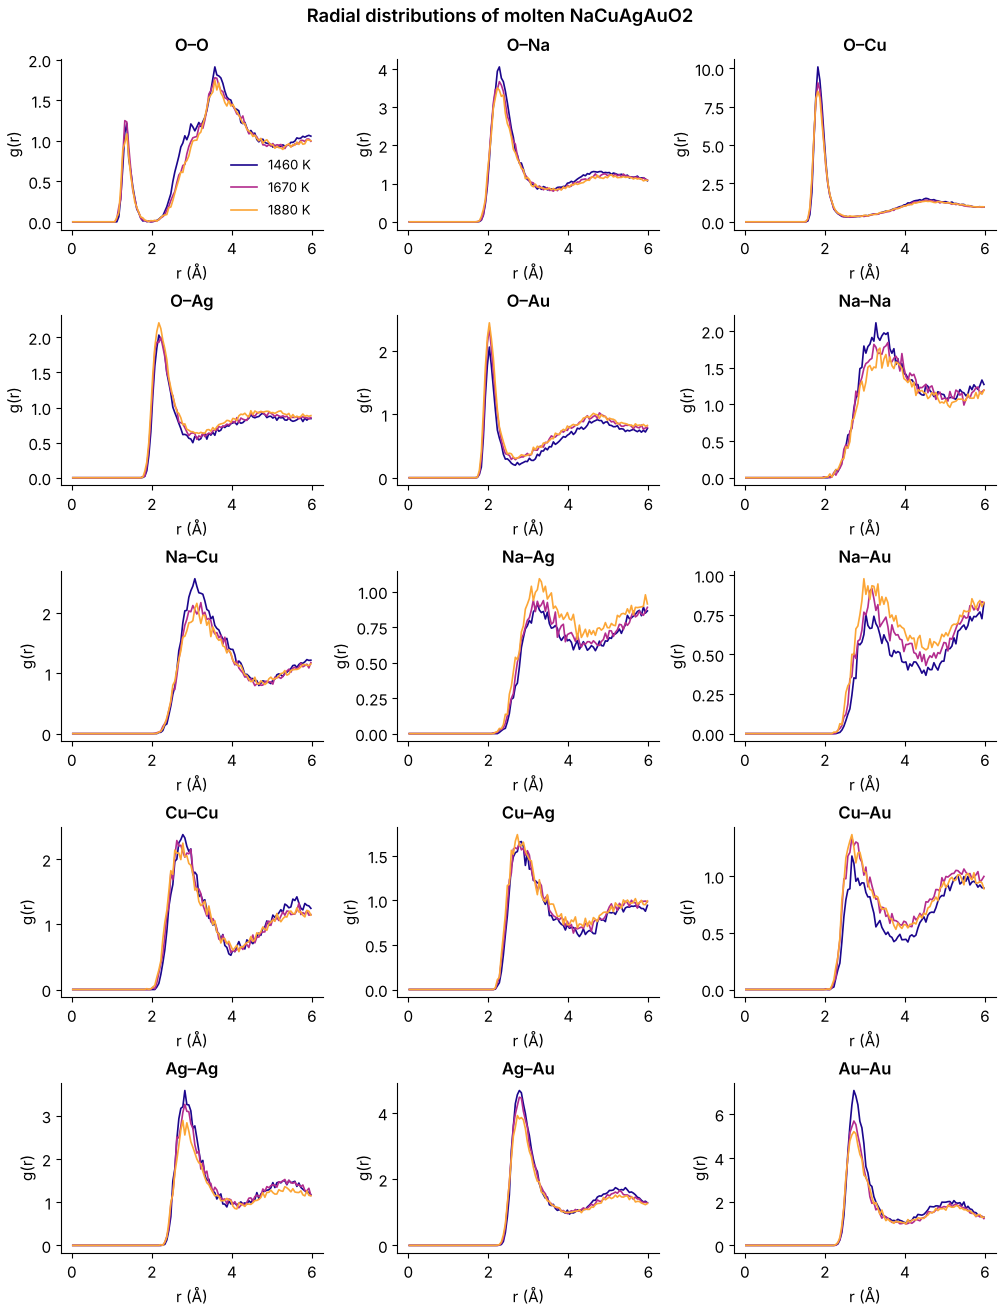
The radial distribution of each pair of elements in molten NaCuAgAuO2, at 1460, 1670 and 1880 K.

The number of neighbours is the integral of 4πr²ρ g(r) out to the minimum after the first peak, on the finer steps. A peak under 0.8 doesn't count, and a pair is left out unless g(r), smoothed, then falls to under 1 and under 0.6 of the peak within the range gathered.

| T (K) | Pair | Peak (Å) | Height | Minimum (Å) | Of the second round the first | Of the first round the second |
| --- | --- | --- | --- | --- | --- | --- |
| 1460 | O–O | 1.38 | 1.2 | 2.00 | 0.14 | 0.14 |
| 1670 | O–O | 1.33 | 1.2 | 2.00 | 0.15 | 0.15 |
| 1880 | O–O | 1.38 | 1.1 | 1.95 | 0.13 | 0.13 |
| 1460 | O–Na | 2.27 | 4.0 | 3.60 | 2.57 | 5.14 |
| 1670 | O–Na | 2.27 | 3.7 | 3.65 | 2.47 | 4.94 |
| 1880 | O–Na | 2.23 | 3.5 | 3.70 | 2.39 | 4.78 |
| 1460 | O–Cu | 1.83 | 10.1 | 2.60 | 1.38 | 2.76 |
| 1670 | O–Cu | 1.83 | 9.1 | 2.70 | 1.30 | 2.60 |
| 1880 | O–Cu | 1.83 | 8.5 | 2.80 | 1.29 | 2.58 |
| 1460 | O–Ag | 2.18 | 2.0 | 3.05 | 0.88 | 1.76 |
| 1670 | O–Ag | 2.23 | 2.0 | 3.20 | 1.01 | 2.02 |
| 1880 | O–Ag | 2.18 | 2.2 | 3.20 | 1.04 | 2.09 |
| 1460 | O–Au | 2.02 | 2.1 | 2.70 | 0.39 | 0.77 |
| 1670 | O–Au | 2.02 | 2.4 | 2.70 | 0.45 | 0.91 |
| 1880 | O–Au | 2.02 | 2.4 | 2.75 | 0.50 | 1.00 |
| 1460 | Na–Cu | 3.08 | 2.6 | 4.70 | 5.28 | 5.28 |
| 1670 | Na–Cu | 3.03 | 2.1 | 4.75 | 4.81 | 4.81 |
| 1880 | Na–Cu | 3.12 | 2.2 | 4.80 | 4.70 | 4.70 |
| 1670 | Na–Au | 3.18 | 0.9 | 4.55 | 1.82 | 1.82 |
| 1880 | Na–Au | 3.33 | 0.9 | 4.55 | 2.03 | 2.03 |
| 1460 | Cu–Cu | 2.78 | 2.4 | 4.00 | 2.72 | 2.72 |
| 1670 | Cu–Cu | 2.62 | 2.3 | 4.10 | 2.76 | 2.76 |
| 1880 | Cu–Cu | 2.78 | 2.2 | 4.20 | 2.80 | 2.80 |
| 1460 | Cu–Ag | 2.83 | 1.7 | 4.30 | 2.57 | 2.57 |
| 1670 | Cu–Ag | 2.78 | 1.6 | 4.15 | 2.35 | 2.35 |
| 1880 | Cu–Ag | 2.73 | 1.7 | 4.35 | 2.67 | 2.67 |
| 1460 | Cu–Au | 2.68 | 1.2 | 4.05 | 1.36 | 1.36 |
| 1670 | Cu–Au | 2.68 | 1.3 | 4.10 | 1.74 | 1.74 |
| 1880 | Cu–Au | 2.68 | 1.4 | 3.90 | 1.48 | 1.48 |
| 1460 | Ag–Ag | 2.83 | 3.6 | 3.90 | 3.34 | 3.34 |
| 1670 | Ag–Ag | 2.83 | 3.3 | 4.20 | 3.70 | 3.70 |
| 1880 | Ag–Ag | 2.78 | 2.9 | 4.15 | 3.22 | 3.22 |
| 1460 | Ag–Au | 2.78 | 4.7 | 4.05 | 4.19 | 4.19 |
| 1670 | Ag–Au | 2.78 | 4.5 | 4.00 | 3.90 | 3.90 |
| 1880 | Ag–Au | 2.73 | 3.9 | 4.05 | 3.67 | 3.67 |

The same integral, out to about a covalent bond's length, shows bonds between elements that were given negative nominal charges, which those charges don't allow for. The crystal's are counted for as many atoms. All runs began from one melt, so any beyond the crystal's may have formed while that was made.

| T (K) | Pair | Within (Å) | Bonds in the box |
| --- | --- | --- | --- |
| crystal at rest | O–O | 1.70 | 0.0 |
| 1460 | O–O | 1.70 | 8.2 |
| 1670 | O–O | 1.70 | 8.5 |
| 1880 | O–O | 1.70 | 7.6 |

## Diffusion

The mean squared displacement of O, in Å²:

| Time (ps) | 1460 K | 1670 K | 1880 K |
| --- | --- | --- | --- |
| 0.1 | 0.54 | 0.67 | 0.79 |
| 0.2 | 0.99 | 1.27 | 1.52 |
| 0.3 | 1.35 | 1.78 | 2.18 |
| 0.4 | 1.66 | 2.23 | 2.77 |
| 0.7 | 2.45 | 3.42 | 4.38 |
| 1.2 | 3.58 | 5.22 | 6.84 |
| 1.9 | 4.99 | 7.55 | 10.07 |
| 3.1 | 7.20 | 11.27 | 15.20 |
| 5.0 | 10.26 | 17.01 | 23.09 |
| 7.5 | 14.37 | 24.55 | 33.69 |
| 10.0 | 18.20 | 31.98 | 43.77 |
| 12.5 | 21.96 | 39.38 | 54.03 |
| 15.0 | 25.63 | 45.97 | 63.40 |
| 17.5 | 29.56 | 53.56 | 72.34 |
| 20.0 | 33.94 | 61.15 | 81.69 |

The mean squared displacement of Na, in Å²:

| Time (ps) | 1460 K | 1670 K | 1880 K |
| --- | --- | --- | --- |
| 0.1 | 0.76 | 0.92 | 1.08 |
| 0.2 | 1.30 | 1.66 | 2.01 |
| 0.3 | 1.74 | 2.30 | 2.83 |
| 0.4 | 2.16 | 2.90 | 3.62 |
| 0.7 | 3.33 | 4.65 | 5.92 |
| 1.2 | 5.13 | 7.52 | 9.64 |
| 1.9 | 7.60 | 11.46 | 14.80 |
| 3.1 | 11.57 | 18.03 | 23.53 |
| 5.0 | 17.72 | 28.45 | 37.50 |
| 7.5 | 25.47 | 40.93 | 56.15 |
| 10.0 | 32.80 | 54.33 | 75.29 |
| 12.5 | 39.39 | 66.36 | 94.58 |
| 15.0 | 45.03 | 80.33 | 112.81 |
| 17.5 | 52.12 | 91.84 | 131.22 |
| 20.0 | 58.02 | 102.40 | 147.61 |

The mean squared displacement of Cu, in Å²:

| Time (ps) | 1460 K | 1670 K | 1880 K |
| --- | --- | --- | --- |
| 0.1 | 0.32 | 0.39 | 0.44 |
| 0.2 | 0.64 | 0.82 | 0.97 |
| 0.3 | 0.89 | 1.16 | 1.42 |
| 0.4 | 1.12 | 1.47 | 1.84 |
| 0.7 | 1.71 | 2.35 | 3.06 |
| 1.2 | 2.57 | 3.74 | 4.94 |
| 1.9 | 3.72 | 5.60 | 7.50 |
| 3.1 | 5.60 | 8.75 | 11.41 |
| 5.0 | 8.45 | 13.66 | 17.52 |
| 7.5 | 12.33 | 20.13 | 25.93 |
| 10.0 | 16.45 | 27.02 | 34.22 |
| 12.5 | 20.22 | 33.18 | 42.47 |
| 15.0 | 24.43 | 38.57 | 50.51 |
| 17.5 | 28.29 | 44.53 | 59.73 |
| 20.0 | 33.35 | 49.31 | 68.03 |

The mean squared displacement of Ag, in Å²:

| Time (ps) | 1460 K | 1670 K | 1880 K |
| --- | --- | --- | --- |
| 0.1 | 0.24 | 0.29 | 0.33 |
| 0.2 | 0.61 | 0.74 | 0.89 |
| 0.3 | 0.94 | 1.17 | 1.45 |
| 0.4 | 1.24 | 1.59 | 2.00 |
| 0.7 | 2.08 | 2.78 | 3.56 |
| 1.2 | 3.35 | 4.66 | 6.10 |
| 1.9 | 5.06 | 7.17 | 9.53 |
| 3.1 | 7.87 | 11.37 | 15.08 |
| 5.0 | 12.19 | 17.69 | 23.76 |
| 7.5 | 17.73 | 25.24 | 34.46 |
| 10.0 | 23.04 | 32.78 | 45.03 |
| 12.5 | 28.53 | 40.11 | 56.46 |
| 15.0 | 33.80 | 48.10 | 66.63 |
| 17.5 | 39.62 | 56.35 | 77.21 |
| 20.0 | 45.38 | 65.05 | 85.71 |

The mean squared displacement of Au, in Å²:

| Time (ps) | 1460 K | 1670 K | 1880 K |
| --- | --- | --- | --- |
| 0.1 | 0.14 | 0.17 | 0.19 |
| 0.2 | 0.38 | 0.46 | 0.53 |
| 0.3 | 0.62 | 0.75 | 0.90 |
| 0.4 | 0.84 | 1.04 | 1.26 |
| 0.7 | 1.44 | 1.83 | 2.33 |
| 1.2 | 2.35 | 3.02 | 4.07 |
| 1.9 | 3.54 | 4.61 | 6.37 |
| 3.1 | 5.45 | 7.23 | 10.27 |
| 5.0 | 8.43 | 11.32 | 16.46 |
| 7.5 | 12.25 | 16.90 | 24.36 |
| 10.0 | 16.07 | 22.52 | 31.52 |
| 12.5 | 19.53 | 27.62 | 39.00 |
| 15.0 | 22.43 | 32.69 | 45.43 |
| 17.5 | 25.25 | 37.91 | 52.08 |
| 20.0 | 28.16 | 43.29 | 56.45 |

D is a sixth of the slope between a tenth and four tenths of the run, with an error from resampling the atoms. The table has it in 10⁻⁵ cm²/s, which is a tenth of an Å²/ps.

| Element | 1460 K | 1670 K | 1880 K |
| --- | --- | --- | --- |
| O | 2.59 ± 0.15 | 4.87 ± 0.29 | 6.49 ± 0.46 |
| Na | 4.44 ± 0.50 | 8.33 ± 0.80 | 12.33 ± 0.82 |
| Cu | 2.73 ± 0.27 | 3.98 ± 0.31 | 5.60 ± 0.49 |
| Ag | 3.67 ± 0.31 | 5.23 ± 0.54 | 6.97 ± 0.48 |
| Au | 2.18 ± 0.16 | 3.53 ± 0.25 | 4.51 ± 0.32 |

No ionic conductivity is given for a run that isn't fluid, or in which 3% of the anions or more are bonded to one another.

## Viscosity

The viscosity is V/kT times the integral of a shear stress's correlation with itself. Five independent shear stresses were followed, each in two halves of the run, and the error is the standard error of those ten. The table has the integral in mPa s against its upper limit.

| Limit (ps) | 1460 K | 1670 K | 1880 K |
| --- | --- | --- | --- |
| 0.2 | 1.96 ± 0.14 | 1.50 ± 0.09 | 1.35 ± 0.06 |
| 0.4 | 2.55 ± 0.24 | 1.87 ± 0.17 | 1.66 ± 0.09 |
| 0.6 | 3.05 ± 0.33 | 2.08 ± 0.25 | 1.87 ± 0.12 |
| 0.8 | 3.44 ± 0.44 | 2.32 ± 0.34 | 2.03 ± 0.15 |
| 1.0 | 3.85 ± 0.56 | 2.56 ± 0.41 | 2.08 ± 0.18 |
| 1.2 | 4.11 ± 0.70 | 2.75 ± 0.49 | 2.15 ± 0.23 |
| 1.4 | 4.32 ± 0.83 | 2.91 ± 0.60 | 2.14 ± 0.28 |
| 1.6 | 4.56 ± 0.98 | 3.02 ± 0.73 | 2.20 ± 0.35 |
| 1.8 | 4.77 ± 1.13 | 3.14 ± 0.85 | 2.27 ± 0.40 |
| 2.0 | 4.92 ± 1.26 | 3.22 ± 0.98 | 2.27 ± 0.44 |
| 2.2 | 5.21 ± 1.39 | 3.28 ± 1.11 | 2.37 ± 0.48 |
| 2.4 | 5.51 ± 1.52 | 3.41 ± 1.22 | 2.49 ± 0.52 |
| 2.6 | 5.66 ± 1.66 | 3.54 ± 1.31 | 2.63 ± 0.57 |
| 2.8 | 5.84 ± 1.77 | 3.68 ± 1.40 | 2.77 ± 0.65 |
| 3.0 | 6.00 ± 1.90 | 3.89 ± 1.49 | 2.93 ± 0.69 |
| 3.2 | 6.17 ± 1.98 | 4.00 ± 1.58 | 3.11 ± 0.73 |
| 3.4 | 6.30 ± 2.09 | 4.14 ± 1.68 | 3.20 ± 0.73 |
| 3.6 | 6.40 ± 2.24 | 4.41 ± 1.80 | 3.29 ± 0.76 |
| 3.8 | 6.66 ± 2.38 | 4.65 ± 1.91 | 3.45 ± 0.81 |
| 4.0 | 6.74 ± 2.48 | 4.83 ± 2.01 | 3.58 ± 0.87 |

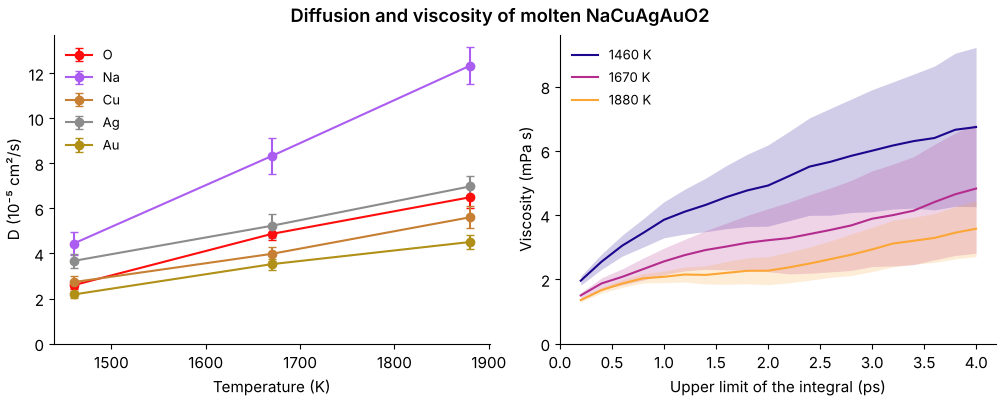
Each element's diffusion coefficient in molten NaCuAgAuO2 against temperature (left), and the Green–Kubo integral of its shear stress with its standard error (right). Its noise grows with the limit, so a viscosity is read from the first stretch that rises by under 15%, if there is one, and leaves out any later drift.

Noise grows with the limit, so the value taken is the mean over the first stretch, from 0.6, 1, 1.4 or 2 ps to twice that, in which the integral rises by under 15%. Half that stretch's change is added to its error in quadrature. Failing such a stretch the last is used, and gives only a lower limit if the rise is larger than the error. At 1460 K it is 5.95 ± 2.09 mPa s, from 2 to 4 ps. At 1670 K it is 3.91 ± 1.70 mPa s, from 2 to 4 ps. At 1880 K it is 2.03 ± 0.22 mPa s, from 0.6 to 1.2 ps.
